# The melt: density, structure, diffusion, conductivity and viscosity: KRbNb3TlO9, polymorph F2

The nominal charges in KRbNb3TlO9 are K +1, Rb +1, Nb +5, Tl +1 and O -2.

Classical molecular dynamics of the melt in a learned interatomic potential, with diffusion from mean squared displacements and viscosity from the Green–Kubo relation. A melt has no memory of a polymorph, so this holds for the composition. The box holds 240 atoms for 82 ps, so the melt cannot part into two liquids or lose a gas as a real one might, and diffusion in so small a box is somewhat too slow. The nuclei are classical, and the potential has no explicit electrons.

A box of 240 atoms was melted at 2360 K and drawn out into a cube. Copies were run at 1.05, 1.2 and 1.35 times 1290 K, a working value that was set from the runs on polymorph F2 and is not a melting point. Each settled for 12 ps and was measured for 20 ps at zero pressure, and then ran for 50 ps at its mean volume with a weak thermostat. The time step was 2 fs.

A run is left out if it swelled to over 2.5 times the volume of the crystal at rest, as when something boils off, or if its volume drifted steadily by over 6% from the first three tenths of the measured stretch to the last three. So is any run hotter than one that swelled.

| T (K) | Volume over the crystal's | Drift (%) | Kept |
| --- | --- | --- | --- |
| 1350 | 1.56 ± 0.01 | 0.7 | yes |
| 1550 | 1.61 ± 0.02 | 2.9 | yes |
| 1740 | 1.68 ± 0.02 | 1.9 | yes |

## Density and heat capacity

The enthalpy is measured from the crystal at rest, whose volume is 13.29 Å³ per atom. Errors are from five blocks, and are doubled, since a melt's blocks are correlated. The density is 1.66054 × 50.110/V, where 50.110 is the mean atomic mass.

| T set (K) | T found (K) | Enthalpy (meV/atom) | V (Å³/atom) | Density (g/cm³) |
| --- | --- | --- | --- | --- |
| 1350 | 1364 | 487.8 ± 4.9 | 20.67 ± 0.11 | 4.026 ± 0.022 |
| 1550 | 1556 | 556.3 ± 7.5 | 21.41 ± 0.23 | 3.886 ± 0.041 |
| 1740 | 1703 | 609.2 ± 2.4 | 22.35 ± 0.27 | 3.724 ± 0.044 |

A melt that is still settling, or boiling, shows a drift. These are successive tenths of each measured stretch, as the enthalpy and V.

| Tenth | 1350 K | 1550 K | 1740 K |
| --- | --- | --- | --- |
| 1 | 491.0, 20.82 | 542.1, 21.06 | 624.7, 22.44 |
| 2 | 487.0, 20.47 | 564.3, 21.49 | 598.7, 22.27 |
| 3 | 478.0, 20.38 | 569.2, 21.14 | 603.1, 21.63 |
| 4 | 484.6, 20.61 | 554.9, 21.42 | 608.0, 22.44 |
| 5 | 495.3, 20.78 | 533.9, 21.05 | 603.7, 22.53 |
| 6 | 487.2, 20.74 | 552.3, 21.30 | 611.2, 22.21 |
| 7 | 477.8, 20.80 | 552.5, 21.17 | 602.7, 22.36 |
| 8 | 488.6, 20.84 | 567.2, 21.93 | 617.5, 21.96 |
| 9 | 492.6, 20.69 | 576.8, 21.46 | 613.5, 22.85 |
| 10 | 496.5, 20.55 | 549.9, 22.13 | 609.1, 22.78 |

A straight line's slope is Σ (T − T̄) y / Σ (T − T̄)², with the temperatures found, and its error is from the points' errors or their scatter, whichever is larger. With y = ln V the expansion is 13.18/57798 = 228 ± 38 × 10⁻⁶/K, and with y the enthalpy the heat capacity is 20687/57798 = 0.3579 meV/K per atom, or 4.15 ± 0.19 k.

## Structure

g(r) is the density of one element's atoms at a distance r from another's, over their mean density. It was gathered in steps of 0.05 Å, and is printed in steps of 0.1 Å from the first that isn't empty.

At 1350 K:

| r (Å) | O–O | O–Tl | O–K | O–Rb | O–Nb | Tl–Tl | Tl–K | Tl–Rb | Tl–Nb | K–K | K–Rb | K–Nb | Rb–Rb | Rb–Nb | Nb–Nb |
| --- | --- | --- | --- | --- | --- | --- | --- | --- | --- | --- | --- | --- | --- | --- | --- |
| 1.65 | 0 | 0 | 0 | 0 | 0.87 | 0 | 0 | 0 | 0 | 0 | 0 | 0 | 0 | 0 | 0 |
| 1.75 | 0 | 0 | 0 | 0 | 6.49 | 0 | 0 | 0 | 0 | 0 | 0 | 0 | 0 | 0 | 0 |
| 1.85 | 0 | 0 | 0 | 0 | 9.31 | 0 | 0 | 0 | 0 | 0 | 0 | 0 | 0 | 0 | 0 |
| 1.95 | 0 | 0.01 | 0 | 0 | 8.03 | 0 | 0 | 0 | 0 | 0 | 0 | 0 | 0 | 0 | 0 |
| 2.05 | 0 | 0.09 | 0 | 0 | 5.31 | 0 | 0 | 0 | 0 | 0 | 0 | 0 | 0 | 0 | 0 |
| 2.15 | 0.01 | 0.34 | 0.06 | 0 | 2.85 | 0 | 0 | 0 | 0 | 0 | 0 | 0 | 0 | 0 | 0 |
| 2.25 | 0.07 | 1.00 | 0.29 | 0.03 | 1.43 | 0 | 0 | 0 | 0 | 0 | 0 | 0 | 0 | 0 | 0 |
| 2.35 | 0.31 | 1.37 | 0.81 | 0.19 | 0.75 | 0 | 0 | 0 | 0 | 0 | 0 | 0 | 0 | 0 | 0 |
| 2.45 | 0.73 | 1.63 | 1.50 | 0.58 | 0.43 | 0 | 0 | 0 | 0 | 0 | 0 | 0 | 0 | 0 | 0 |
| 2.55 | 1.31 | 1.71 | 2.08 | 1.19 | 0.27 | 0 | 0 | 0 | 0 | 0 | 0 | 0 | 0 | 0 | 0 |
| 2.65 | 1.88 | 1.55 | 2.19 | 1.58 | 0.19 | 0 | 0 | 0 | 0 | 0.03 | 0 | 0 | 0 | 0 | 0 |
| 2.75 | 2.45 | 1.55 | 2.14 | 1.79 | 0.15 | 0.03 | 0 | 0 | 0 | 0.10 | 0.02 | 0 | 0 | 0 | 0.01 |
| 2.85 | 2.74 | 1.27 | 1.98 | 2.02 | 0.13 | 0.06 | 0 | 0.01 | 0 | 0.09 | 0.04 | 0 | 0.09 | 0 | 0.14 |
| 2.95 | 2.69 | 1.21 | 1.71 | 1.76 | 0.15 | 0.23 | 0.11 | 0.09 | 0.08 | 0.17 | 0.10 | 0.06 | 0.03 | 0 | 0.71 |
| 3.05 | 2.24 | 1.20 | 1.47 | 1.72 | 0.14 | 0.48 | 0.20 | 0.22 | 0.23 | 0.24 | 0.20 | 0.16 | 0.05 | 0.01 | 1.52 |
| 3.15 | 1.74 | 1.03 | 1.31 | 1.46 | 0.19 | 0.82 | 0.40 | 0.31 | 0.51 | 0.52 | 0.32 | 0.37 | 0.22 | 0.14 | 2.25 |
| 3.25 | 1.28 | 0.96 | 1.11 | 1.26 | 0.24 | 0.91 | 0.59 | 0.67 | 0.78 | 0.38 | 0.29 | 0.66 | 0.38 | 0.32 | 2.36 |
| 3.35 | 0.97 | 0.95 | 1.00 | 1.20 | 0.29 | 1.04 | 0.92 | 0.97 | 1.27 | 0.81 | 0.54 | 1.29 | 0.40 | 0.62 | 2.23 |
| 3.45 | 0.83 | 0.90 | 1.00 | 1.10 | 0.38 | 1.47 | 1.10 | 1.26 | 1.74 | 0.89 | 0.59 | 1.64 | 0.79 | 0.90 | 2.07 |
| 3.55 | 0.72 | 0.87 | 0.89 | 0.95 | 0.46 | 1.35 | 1.27 | 1.40 | 1.93 | 1.02 | 0.77 | 2.31 | 0.92 | 1.33 | 2.10 |
| 3.65 | 0.70 | 0.85 | 0.91 | 0.88 | 0.59 | 1.59 | 1.25 | 1.51 | 2.21 | 1.30 | 1.00 | 2.45 | 0.81 | 1.83 | 2.22 |
| 3.75 | 0.77 | 0.78 | 0.81 | 0.84 | 0.68 | 1.38 | 1.43 | 1.80 | 2.15 | 1.32 | 0.97 | 2.56 | 0.96 | 2.13 | 2.25 |
| 3.85 | 0.79 | 0.88 | 0.82 | 0.84 | 0.82 | 1.50 | 1.60 | 1.51 | 2.29 | 1.32 | 1.22 | 2.69 | 1.23 | 2.19 | 1.89 |
| 3.95 | 0.80 | 0.83 | 0.85 | 0.86 | 0.94 | 1.37 | 1.42 | 1.83 | 2.09 | 1.12 | 1.27 | 2.55 | 1.19 | 2.32 | 1.31 |
| 4.05 | 0.74 | 0.85 | 0.81 | 0.81 | 1.04 | 1.49 | 1.24 | 1.74 | 1.98 | 1.61 | 1.14 | 2.29 | 1.22 | 2.24 | 0.77 |
| 4.15 | 0.70 | 0.85 | 0.84 | 0.79 | 1.14 | 1.16 | 1.41 | 1.64 | 1.70 | 1.29 | 1.20 | 2.11 | 1.42 | 2.10 | 0.54 |
| 4.25 | 0.67 | 0.94 | 0.87 | 0.86 | 1.29 | 1.54 | 1.63 | 1.69 | 1.44 | 1.58 | 1.18 | 1.92 | 1.60 | 2.11 | 0.39 |
| 4.35 | 0.65 | 0.86 | 0.89 | 0.81 | 1.38 | 1.16 | 1.52 | 1.41 | 1.38 | 1.41 | 1.32 | 1.62 | 1.43 | 1.91 | 0.31 |
| 4.45 | 0.66 | 0.90 | 0.92 | 0.85 | 1.44 | 1.01 | 1.42 | 1.47 | 1.24 | 1.88 | 1.25 | 1.36 | 1.35 | 1.67 | 0.32 |
| 4.55 | 0.71 | 0.97 | 0.95 | 0.90 | 1.44 | 1.15 | 1.20 | 1.25 | 1.18 | 1.44 | 1.15 | 1.28 | 1.19 | 1.54 | 0.29 |
| 4.65 | 0.74 | 0.98 | 1.08 | 0.93 | 1.34 | 0.94 | 1.07 | 1.27 | 0.97 | 1.20 | 1.09 | 1.03 | 1.20 | 1.25 | 0.33 |
| 4.75 | 0.81 | 1.06 | 1.06 | 0.99 | 1.29 | 0.90 | 1.14 | 1.27 | 0.85 | 1.12 | 0.97 | 1.01 | 1.18 | 1.16 | 0.35 |
| 4.85 | 0.87 | 1.13 | 1.13 | 1.02 | 1.14 | 0.94 | 1.00 | 1.12 | 0.82 | 1.21 | 0.95 | 0.83 | 1.19 | 1.05 | 0.40 |
| 4.95 | 0.94 | 1.13 | 1.19 | 1.07 | 1.01 | 0.93 | 0.99 | 1.03 | 0.79 | 1.02 | 1.09 | 0.75 | 1.14 | 0.94 | 0.45 |
| 5.05 | 1.00 | 1.21 | 1.29 | 1.15 | 0.93 | 0.87 | 0.88 | 1.04 | 0.72 | 1.20 | 0.82 | 0.75 | 1.07 | 0.86 | 0.52 |
| 5.15 | 1.05 | 1.19 | 1.29 | 1.21 | 0.85 | 1.00 | 0.94 | 0.98 | 0.67 | 0.92 | 0.90 | 0.74 | 1.15 | 0.81 | 0.57 |
| 5.25 | 1.12 | 1.24 | 1.28 | 1.25 | 0.80 | 0.82 | 0.90 | 0.92 | 0.69 | 0.90 | 0.90 | 0.64 | 0.94 | 0.72 | 0.56 |
| 5.35 | 1.16 | 1.19 | 1.27 | 1.25 | 0.81 | 0.59 | 0.82 | 0.72 | 0.73 | 1.03 | 0.83 | 0.69 | 0.87 | 0.72 | 0.69 |
| 5.45 | 1.20 | 1.10 | 1.23 | 1.28 | 0.79 | 0.71 | 0.83 | 0.82 | 0.64 | 0.94 | 0.81 | 0.66 | 1.03 | 0.71 | 0.79 |
| 5.55 | 1.19 | 1.07 | 1.19 | 1.25 | 0.82 | 0.86 | 0.77 | 0.92 | 0.71 | 0.89 | 0.70 | 0.66 | 0.83 | 0.72 | 0.83 |
| 5.65 | 1.18 | 1.09 | 1.12 | 1.22 | 0.83 | 0.63 | 0.82 | 0.93 | 0.71 | 0.70 | 0.68 | 0.69 | 0.90 | 0.75 | 0.93 |
| 5.75 | 1.12 | 1.03 | 1.05 | 1.20 | 0.82 | 0.75 | 0.82 | 0.78 | 0.74 | 0.74 | 0.75 | 0.71 | 0.92 | 0.73 | 0.94 |
| 5.85 | 1.08 | 0.98 | 1.01 | 1.12 | 0.84 | 0.81 | 0.81 | 0.78 | 0.79 | 0.79 | 0.64 | 0.75 | 0.85 | 0.71 | 1.01 |
| 5.95 | 1.03 | 0.96 | 0.98 | 1.08 | 0.85 | 0.72 | 0.78 | 0.74 | 0.80 | 0.71 | 0.71 | 0.84 | 0.77 | 0.73 | 1.07 |

At 1550 K:

| r (Å) | O–O | O–Tl | O–K | O–Rb | O–Nb | Tl–Tl | Tl–K | Tl–Rb | Tl–Nb | K–K | K–Rb | K–Nb | Rb–Rb | Rb–Nb | Nb–Nb |
| --- | --- | --- | --- | --- | --- | --- | --- | --- | --- | --- | --- | --- | --- | --- | --- |
| 1.55 | 0 | 0 | 0 | 0 | 0.01 | 0 | 0 | 0 | 0 | 0 | 0 | 0 | 0 | 0 | 0 |
| 1.65 | 0 | 0 | 0 | 0 | 1.11 | 0 | 0 | 0 | 0 | 0 | 0 | 0 | 0 | 0 | 0 |
| 1.75 | 0 | 0 | 0 | 0 | 6.82 | 0 | 0 | 0 | 0 | 0 | 0 | 0 | 0 | 0 | 0 |
| 1.85 | 0 | 0 | 0 | 0 | 9.73 | 0 | 0 | 0 | 0 | 0 | 0 | 0 | 0 | 0 | 0 |
| 1.95 | 0 | 0.01 | 0 | 0 | 7.80 | 0 | 0 | 0 | 0 | 0 | 0 | 0 | 0 | 0 | 0 |
| 2.05 | 0 | 0.11 | 0.01 | 0 | 5.15 | 0 | 0 | 0 | 0 | 0 | 0 | 0 | 0 | 0 | 0 |
| 2.15 | 0.01 | 0.38 | 0.07 | 0 | 2.80 | 0 | 0 | 0 | 0 | 0 | 0 | 0 | 0 | 0 | 0 |
| 2.25 | 0.09 | 0.90 | 0.43 | 0.05 | 1.48 | 0 | 0 | 0 | 0 | 0 | 0 | 0 | 0 | 0 | 0 |
| 2.35 | 0.33 | 1.36 | 0.84 | 0.25 | 0.81 | 0 | 0 | 0 | 0 | 0 | 0 | 0 | 0 | 0 | 0 |
| 2.45 | 0.75 | 1.62 | 1.35 | 0.57 | 0.50 | 0 | 0 | 0 | 0 | 0 | 0 | 0 | 0 | 0 | 0 |
| 2.55 | 1.28 | 1.69 | 1.87 | 1.14 | 0.31 | 0 | 0 | 0 | 0 | 0 | 0 | 0 | 0 | 0 | 0 |
| 2.65 | 1.90 | 1.58 | 2.07 | 1.61 | 0.24 | 0 | 0 | 0 | 0 | 0.07 | 0.02 | 0 | 0 | 0 | 0 |
| 2.75 | 2.39 | 1.49 | 2.01 | 1.81 | 0.19 | 0.03 | 0.03 | 0 | 0.01 | 0 | 0.03 | 0 | 0 | 0 | 0.01 |
| 2.85 | 2.77 | 1.42 | 1.96 | 1.89 | 0.18 | 0.09 | 0.08 | 0.03 | 0.01 | 0.22 | 0.08 | 0.01 | 0.03 | 0.01 | 0.10 |
| 2.95 | 2.64 | 1.31 | 1.68 | 1.76 | 0.18 | 0.29 | 0.10 | 0.04 | 0.06 | 0.15 | 0.13 | 0.06 | 0.09 | 0.01 | 0.55 |
| 3.05 | 2.30 | 1.10 | 1.49 | 1.65 | 0.17 | 0.61 | 0.32 | 0.15 | 0.18 | 0.27 | 0.19 | 0.13 | 0.11 | 0.05 | 1.42 |
| 3.15 | 1.83 | 1.09 | 1.22 | 1.35 | 0.20 | 1.22 | 0.49 | 0.28 | 0.54 | 0.44 | 0.35 | 0.42 | 0.16 | 0.16 | 2.00 |
| 3.25 | 1.41 | 1.03 | 1.07 | 1.36 | 0.24 | 0.82 | 0.72 | 0.69 | 0.87 | 0.58 | 0.45 | 0.83 | 0.34 | 0.27 | 2.24 |
| 3.35 | 1.01 | 0.94 | 0.99 | 1.13 | 0.31 | 0.89 | 0.99 | 0.65 | 1.28 | 0.75 | 0.56 | 1.22 | 0.36 | 0.61 | 2.29 |
| 3.45 | 0.88 | 0.95 | 0.93 | 1.08 | 0.41 | 1.35 | 1.18 | 0.77 | 1.52 | 0.99 | 0.80 | 1.66 | 0.56 | 1.02 | 2.26 |
| 3.55 | 0.75 | 0.93 | 0.83 | 0.96 | 0.47 | 1.49 | 1.32 | 1.15 | 1.97 | 0.93 | 0.94 | 1.95 | 0.75 | 1.51 | 2.30 |
| 3.65 | 0.72 | 0.88 | 0.82 | 0.98 | 0.60 | 1.65 | 1.36 | 1.17 | 2.16 | 0.92 | 1.05 | 2.13 | 1.04 | 1.69 | 2.41 |
| 3.75 | 0.74 | 0.85 | 0.80 | 0.89 | 0.71 | 1.67 | 1.33 | 1.39 | 2.34 | 1.31 | 1.10 | 2.35 | 1.14 | 1.97 | 2.36 |
| 3.85 | 0.76 | 0.85 | 0.76 | 0.83 | 0.86 | 1.47 | 1.37 | 1.41 | 2.21 | 1.26 | 1.27 | 2.35 | 1.02 | 2.20 | 2.06 |
| 3.95 | 0.76 | 0.87 | 0.84 | 0.84 | 0.95 | 1.38 | 1.38 | 1.46 | 2.03 | 1.49 | 1.52 | 2.30 | 1.02 | 2.25 | 1.35 |
| 4.05 | 0.73 | 0.92 | 0.84 | 0.81 | 1.04 | 1.40 | 1.43 | 1.53 | 2.09 | 1.36 | 1.36 | 2.23 | 1.34 | 2.08 | 0.89 |
| 4.15 | 0.71 | 0.92 | 0.81 | 0.85 | 1.16 | 1.25 | 1.31 | 1.32 | 1.89 | 1.28 | 1.41 | 2.07 | 1.23 | 2.16 | 0.56 |
| 4.25 | 0.67 | 0.95 | 0.81 | 0.82 | 1.27 | 1.26 | 1.34 | 1.34 | 1.74 | 1.33 | 1.29 | 1.88 | 1.46 | 2.10 | 0.40 |
| 4.35 | 0.68 | 0.90 | 0.87 | 0.87 | 1.36 | 1.36 | 1.30 | 1.21 | 1.39 | 1.32 | 1.36 | 1.59 | 1.18 | 1.82 | 0.34 |
| 4.45 | 0.68 | 0.99 | 0.91 | 0.85 | 1.40 | 1.11 | 1.16 | 1.36 | 1.35 | 1.38 | 1.47 | 1.40 | 1.25 | 1.79 | 0.31 |
| 4.55 | 0.70 | 0.98 | 0.96 | 0.93 | 1.40 | 1.06 | 1.15 | 1.43 | 1.10 | 1.22 | 1.32 | 1.31 | 1.17 | 1.48 | 0.32 |
| 4.65 | 0.75 | 1.06 | 0.98 | 0.93 | 1.35 | 1.01 | 1.15 | 1.16 | 1.10 | 1.30 | 1.24 | 1.01 | 1.12 | 1.37 | 0.32 |
| 4.75 | 0.81 | 1.10 | 1.04 | 0.99 | 1.29 | 0.84 | 1.02 | 1.04 | 0.99 | 1.04 | 1.06 | 0.96 | 1.25 | 1.14 | 0.38 |
| 4.85 | 0.86 | 1.16 | 1.12 | 0.99 | 1.16 | 0.84 | 0.92 | 1.14 | 0.93 | 1.16 | 1.08 | 0.86 | 1.27 | 1.01 | 0.41 |
| 4.95 | 0.94 | 1.19 | 1.23 | 1.09 | 1.07 | 0.74 | 0.94 | 1.03 | 0.83 | 1.10 | 1.20 | 0.76 | 1.26 | 1.00 | 0.44 |
| 5.05 | 0.99 | 1.22 | 1.18 | 1.14 | 0.95 | 0.75 | 0.96 | 0.98 | 0.83 | 1.03 | 1.04 | 0.72 | 1.10 | 0.82 | 0.52 |
| 5.15 | 1.07 | 1.25 | 1.31 | 1.18 | 0.87 | 0.64 | 0.79 | 0.80 | 0.81 | 1.15 | 1.03 | 0.65 | 1.01 | 0.78 | 0.55 |
| 5.25 | 1.12 | 1.25 | 1.27 | 1.20 | 0.81 | 0.66 | 0.93 | 0.84 | 0.85 | 0.84 | 1.07 | 0.69 | 1.12 | 0.74 | 0.58 |
| 5.35 | 1.15 | 1.21 | 1.27 | 1.26 | 0.80 | 0.84 | 0.83 | 1.02 | 0.80 | 0.78 | 0.94 | 0.72 | 0.89 | 0.71 | 0.67 |
| 5.45 | 1.18 | 1.21 | 1.21 | 1.29 | 0.79 | 0.71 | 0.82 | 0.84 | 0.78 | 0.78 | 0.90 | 0.69 | 0.95 | 0.73 | 0.71 |
| 5.55 | 1.16 | 1.11 | 1.22 | 1.26 | 0.80 | 0.80 | 0.76 | 0.91 | 0.81 | 0.79 | 0.77 | 0.70 | 0.98 | 0.80 | 0.77 |
| 5.65 | 1.15 | 1.13 | 1.10 | 1.16 | 0.80 | 0.54 | 0.78 | 0.85 | 0.76 | 0.84 | 0.96 | 0.67 | 0.86 | 0.73 | 0.85 |
| 5.75 | 1.11 | 1.07 | 1.06 | 1.12 | 0.80 | 0.83 | 0.90 | 0.77 | 0.77 | 0.82 | 0.78 | 0.73 | 0.86 | 0.71 | 0.95 |
| 5.85 | 1.10 | 1.00 | 1.01 | 1.13 | 0.81 | 0.81 | 0.86 | 0.74 | 0.87 | 0.84 | 0.78 | 0.80 | 0.78 | 0.72 | 0.95 |
| 5.95 | 1.04 | 1.03 | 0.95 | 1.09 | 0.82 | 0.87 | 0.66 | 0.83 | 0.85 | 0.78 | 0.75 | 0.79 | 0.88 | 0.78 | 1.04 |

At 1740 K:

| r (Å) | O–O | O–Tl | O–K | O–Rb | O–Nb | Tl–Tl | Tl–K | Tl–Rb | Tl–Nb | K–K | K–Rb | K–Nb | Rb–Rb | Rb–Nb | Nb–Nb |
| --- | --- | --- | --- | --- | --- | --- | --- | --- | --- | --- | --- | --- | --- | --- | --- |
| 1.55 | 0 | 0 | 0 | 0 | 0.01 | 0 | 0 | 0 | 0 | 0 | 0 | 0 | 0 | 0 | 0 |
| 1.65 | 0 | 0 | 0 | 0 | 1.32 | 0 | 0 | 0 | 0 | 0 | 0 | 0 | 0 | 0 | 0 |
| 1.75 | 0 | 0 | 0 | 0 | 7.41 | 0 | 0 | 0 | 0 | 0 | 0 | 0 | 0 | 0 | 0 |
| 1.85 | 0 | 0 | 0 | 0 | 10.02 | 0 | 0 | 0 | 0 | 0 | 0 | 0 | 0 | 0 | 0 |
| 1.95 | 0 | 0.03 | 0 | 0 | 7.80 | 0 | 0 | 0 | 0 | 0 | 0 | 0 | 0 | 0 | 0 |
| 2.05 | 0 | 0.16 | 0.02 | 0 | 5.00 | 0 | 0 | 0 | 0 | 0 | 0 | 0 | 0 | 0 | 0 |
| 2.15 | 0.02 | 0.62 | 0.15 | 0.01 | 2.79 | 0 | 0 | 0 | 0 | 0 | 0 | 0 | 0 | 0 | 0 |
| 2.25 | 0.12 | 1.07 | 0.37 | 0.08 | 1.40 | 0 | 0 | 0 | 0 | 0 | 0 | 0 | 0 | 0 | 0 |
| 2.35 | 0.35 | 1.39 | 1.04 | 0.23 | 0.81 | 0 | 0 | 0 | 0 | 0 | 0 | 0 | 0 | 0 | 0 |
| 2.45 | 0.75 | 1.56 | 1.55 | 0.62 | 0.51 | 0 | 0 | 0 | 0 | 0 | 0 | 0 | 0 | 0 | 0 |
| 2.55 | 1.27 | 1.70 | 1.79 | 1.23 | 0.32 | 0 | 0 | 0 | 0 | 0.04 | 0 | 0 | 0 | 0 | 0 |
| 2.65 | 1.84 | 1.61 | 1.99 | 1.68 | 0.23 | 0 | 0 | 0 | 0 | 0 | 0 | 0 | 0 | 0 | 0 |
| 2.75 | 2.32 | 1.35 | 1.91 | 1.86 | 0.20 | 0.03 | 0 | 0 | 0.01 | 0.07 | 0.05 | 0.01 | 0.07 | 0 | 0.04 |
| 2.85 | 2.64 | 1.36 | 1.72 | 1.81 | 0.17 | 0.13 | 0.13 | 0.03 | 0.04 | 0.13 | 0.05 | 0.04 | 0 | 0 | 0.13 |
| 2.95 | 2.54 | 1.22 | 1.51 | 1.69 | 0.18 | 0.21 | 0.17 | 0.18 | 0.13 | 0.31 | 0.18 | 0.11 | 0.06 | 0 | 0.57 |
| 3.05 | 2.32 | 1.12 | 1.40 | 1.61 | 0.20 | 0.34 | 0.21 | 0.29 | 0.33 | 0.20 | 0.24 | 0.23 | 0.17 | 0.04 | 1.37 |
| 3.15 | 1.88 | 1.02 | 1.22 | 1.42 | 0.22 | 0.80 | 0.54 | 0.48 | 0.59 | 0.46 | 0.40 | 0.42 | 0.32 | 0.17 | 1.96 |
| 3.25 | 1.46 | 1.00 | 1.21 | 1.29 | 0.29 | 1.06 | 0.78 | 0.64 | 0.91 | 0.50 | 0.49 | 0.88 | 0.28 | 0.38 | 2.19 |
| 3.35 | 1.14 | 0.90 | 1.05 | 1.15 | 0.34 | 0.95 | 1.05 | 0.64 | 1.25 | 0.50 | 0.70 | 1.20 | 0.38 | 0.73 | 2.29 |
| 3.45 | 0.92 | 0.90 | 0.97 | 1.09 | 0.41 | 1.37 | 1.00 | 1.16 | 1.70 | 0.96 | 0.74 | 1.48 | 0.74 | 1.00 | 2.19 |
| 3.55 | 0.80 | 0.91 | 0.91 | 0.99 | 0.47 | 1.31 | 1.32 | 1.14 | 1.87 | 0.53 | 0.70 | 1.83 | 0.93 | 1.36 | 2.40 |
| 3.65 | 0.74 | 0.82 | 0.88 | 0.92 | 0.57 | 1.08 | 1.23 | 1.18 | 2.01 | 0.88 | 0.90 | 2.15 | 0.82 | 1.87 | 2.32 |
| 3.75 | 0.75 | 0.89 | 0.87 | 0.90 | 0.73 | 1.37 | 1.49 | 1.36 | 2.02 | 1.02 | 1.13 | 2.17 | 0.99 | 1.91 | 2.27 |
| 3.85 | 0.74 | 0.75 | 0.81 | 0.87 | 0.82 | 1.57 | 1.22 | 1.54 | 2.12 | 1.23 | 1.15 | 2.35 | 1.03 | 2.20 | 1.89 |
| 3.95 | 0.74 | 0.81 | 0.86 | 0.82 | 0.91 | 1.59 | 1.51 | 1.50 | 1.87 | 0.99 | 1.22 | 2.15 | 0.89 | 2.26 | 1.34 |
| 4.05 | 0.72 | 0.89 | 0.88 | 0.80 | 1.02 | 1.08 | 1.41 | 1.54 | 1.82 | 1.20 | 1.07 | 2.32 | 0.96 | 2.13 | 0.88 |
| 4.15 | 0.71 | 0.86 | 0.85 | 0.86 | 1.15 | 1.16 | 1.43 | 1.63 | 1.76 | 1.26 | 1.20 | 2.23 | 1.16 | 2.03 | 0.60 |
| 4.25 | 0.68 | 0.95 | 0.91 | 0.83 | 1.25 | 1.04 | 1.33 | 1.47 | 1.61 | 1.37 | 1.18 | 1.88 | 1.05 | 1.98 | 0.47 |
| 4.35 | 0.69 | 0.97 | 0.87 | 0.88 | 1.26 | 1.13 | 1.38 | 1.49 | 1.42 | 1.20 | 1.21 | 1.72 | 1.19 | 1.88 | 0.41 |
| 4.45 | 0.69 | 0.94 | 0.98 | 0.86 | 1.38 | 1.28 | 1.26 | 1.36 | 1.23 | 1.14 | 1.25 | 1.51 | 1.01 | 1.74 | 0.35 |
| 4.55 | 0.73 | 1.03 | 1.00 | 0.93 | 1.38 | 1.03 | 1.22 | 1.39 | 1.09 | 0.97 | 1.30 | 1.27 | 1.02 | 1.48 | 0.35 |
| 4.65 | 0.75 | 1.01 | 1.04 | 0.94 | 1.35 | 0.94 | 1.18 | 1.11 | 1.06 | 1.36 | 1.24 | 1.14 | 1.12 | 1.28 | 0.37 |
| 4.75 | 0.80 | 1.09 | 1.06 | 0.96 | 1.26 | 0.86 | 0.90 | 1.16 | 1.00 | 1.11 | 1.00 | 1.02 | 0.96 | 1.25 | 0.39 |
| 4.85 | 0.88 | 1.12 | 1.10 | 1.07 | 1.20 | 1.21 | 1.01 | 1.32 | 0.84 | 0.98 | 1.09 | 0.95 | 1.24 | 1.12 | 0.43 |
| 4.95 | 0.93 | 1.16 | 1.19 | 1.10 | 1.08 | 0.98 | 0.97 | 1.18 | 0.86 | 1.15 | 1.15 | 0.91 | 0.83 | 0.96 | 0.47 |
| 5.05 | 0.99 | 1.23 | 1.22 | 1.16 | 0.96 | 0.73 | 0.94 | 1.00 | 0.80 | 1.05 | 1.22 | 0.78 | 0.99 | 0.92 | 0.49 |
| 5.15 | 1.05 | 1.23 | 1.27 | 1.19 | 0.92 | 0.79 | 0.96 | 1.01 | 0.80 | 1.14 | 1.03 | 0.73 | 1.17 | 0.81 | 0.53 |
| 5.25 | 1.09 | 1.20 | 1.22 | 1.20 | 0.88 | 0.81 | 0.81 | 1.00 | 0.80 | 0.98 | 0.89 | 0.78 | 0.94 | 0.84 | 0.65 |
| 5.35 | 1.14 | 1.16 | 1.25 | 1.23 | 0.83 | 0.97 | 0.85 | 1.08 | 0.71 | 0.93 | 0.92 | 0.72 | 0.97 | 0.75 | 0.68 |
| 5.45 | 1.17 | 1.13 | 1.22 | 1.26 | 0.80 | 0.75 | 0.79 | 0.86 | 0.74 | 0.85 | 1.06 | 0.75 | 0.97 | 0.75 | 0.72 |
| 5.55 | 1.17 | 1.07 | 1.15 | 1.21 | 0.83 | 0.70 | 0.90 | 0.76 | 0.81 | 0.81 | 0.79 | 0.76 | 0.92 | 0.73 | 0.82 |
| 5.65 | 1.15 | 1.05 | 1.15 | 1.21 | 0.83 | 0.66 | 0.89 | 0.91 | 0.78 | 0.90 | 0.91 | 0.76 | 0.83 | 0.74 | 0.92 |
| 5.75 | 1.11 | 1.06 | 1.15 | 1.14 | 0.83 | 0.78 | 0.78 | 0.85 | 0.76 | 0.76 | 0.71 | 0.79 | 0.77 | 0.81 | 0.94 |
| 5.85 | 1.09 | 0.98 | 1.03 | 1.10 | 0.83 | 0.71 | 0.88 | 0.86 | 0.83 | 0.83 | 0.72 | 0.83 | 0.78 | 0.84 | 1.04 |
| 5.95 | 1.05 | 0.96 | 1.04 | 1.05 | 0.84 | 0.72 | 0.92 | 0.79 | 0.85 | 0.92 | 0.94 | 0.80 | 0.87 | 0.74 | 1.01 |

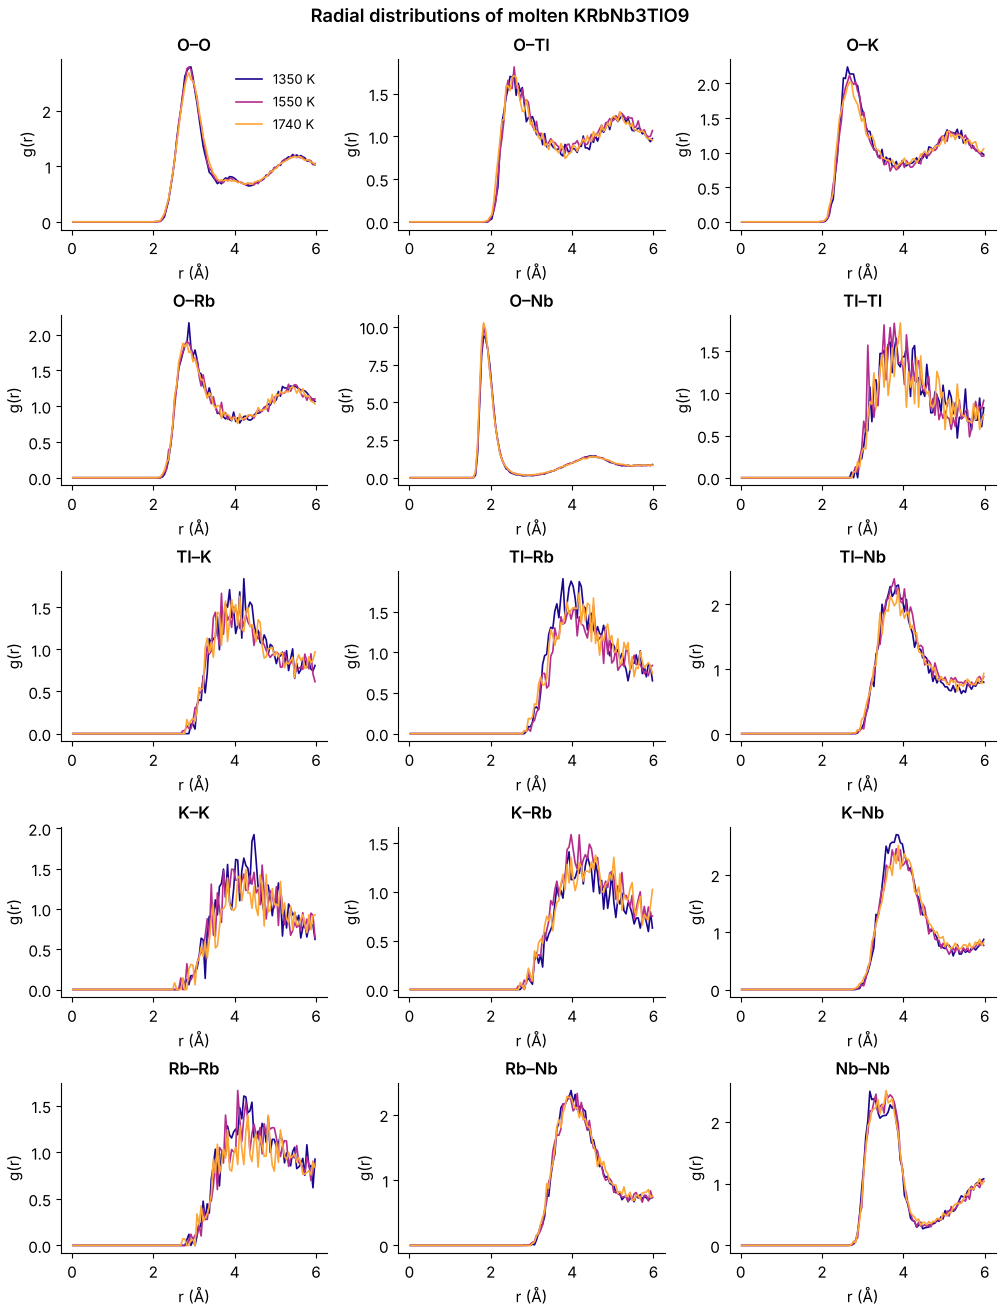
The radial distribution of each pair of elements in molten KRbNb3TlO9, at 1350, 1550 and 1740 K.

The number of neighbours is the integral of 4πr²ρ g(r) out to the minimum after the first peak, on the finer steps. A peak under 0.8 doesn't count, and a pair is left out unless g(r), smoothed, then falls to under 1 and under 0.6 of the peak within the range gathered.

| T (K) | Pair | Peak (Å) | Height | Minimum (Å) | Of the second round the first | Of the first round the second |
| --- | --- | --- | --- | --- | --- | --- |
| 1350 | O–O | 2.93 | 2.8 | 4.40 | 9.74 | 9.74 |
| 1550 | O–O | 2.88 | 2.8 | 4.35 | 9.28 | 9.28 |
| 1740 | O–O | 2.88 | 2.7 | 4.30 | 8.71 | 8.71 |
| 1350 | O–Tl | 2.58 | 1.7 | 3.75 | 0.65 | 5.83 |
| 1550 | O–Tl | 2.58 | 1.8 | 3.80 | 0.66 | 5.97 |
| 1740 | O–Tl | 2.58 | 1.7 | 3.90 | 0.67 | 6.02 |
| 1350 | O–K | 2.62 | 2.2 | 3.90 | 0.81 | 7.28 |
| 1550 | O–K | 2.68 | 2.1 | 3.80 | 0.70 | 6.33 |
| 1740 | O–K | 2.68 | 2.0 | 3.85 | 0.70 | 6.31 |
| 1350 | O–Rb | 2.88 | 2.2 | 4.15 | 0.89 | 8.04 |
| 1550 | O–Rb | 2.83 | 1.9 | 4.10 | 0.84 | 7.52 |
| 1740 | O–Rb | 2.73 | 1.9 | 4.10 | 0.80 | 7.20 |
| 1350 | O–Nb | 1.83 | 9.4 | 2.85 | 1.69 | 5.06 |
| 1550 | O–Nb | 1.83 | 10.2 | 2.95 | 1.69 | 5.06 |
| 1740 | O–Nb | 1.83 | 10.3 | 2.90 | 1.64 | 4.91 |
| 1350 | Tl–Tl | 3.83 | 1.7 | 5.70 | 2.17 | 2.17 |
| 1550 | Tl–Tl | 3.78 | 1.8 | 5.65 | 2.00 | 2.00 |
| 1740 | Tl–Tl | 3.93 | 1.8 | 5.60 | 1.88 | 1.88 |
| 1350 | Tl–K | 3.88 | 1.7 | 5.60 | 2.16 | 2.16 |
| 1550 | Tl–K | 3.98 | 1.5 | 5.60 | 2.01 | 2.01 |
| 1740 | Tl–K | 4.12 | 1.6 | 5.50 | 1.87 | 1.87 |
| 1350 | Tl–Rb | 3.98 | 1.9 | 5.40 | 2.14 | 2.14 |
| 1550 | Tl–Rb | 4.08 | 1.6 | 5.85 | 2.31 | 2.31 |
| 1740 | Tl–Rb | 4.17 | 1.7 | 5.55 | 2.07 | 2.07 |
| 1350 | Tl–Nb | 3.88 | 2.3 | 5.45 | 6.42 | 2.14 |
| 1550 | Tl–Nb | 3.78 | 2.4 | 5.70 | 7.33 | 2.44 |
| 1740 | Tl–Nb | 3.88 | 2.2 | 5.40 | 5.93 | 1.98 |
| 1550 | K–K | 3.93 | 1.5 | 5.45 | 1.90 | 1.90 |
| 1550 | K–Rb | 3.98 | 1.6 | 5.85 | 2.34 | 2.34 |
| 1740 | K–Rb | 4.58 | 1.4 | 5.85 | 2.14 | 2.14 |
| 1350 | K–Nb | 3.83 | 2.7 | 5.45 | 7.11 | 2.37 |
| 1550 | K–Nb | 3.83 | 2.5 | 5.15 | 5.93 | 1.98 |
| 1740 | K–Nb | 3.88 | 2.5 | 5.40 | 6.43 | 2.14 |
| 1350 | Rb–Nb | 3.98 | 2.4 | 5.50 | 7.05 | 2.35 |
| 1550 | Rb–Nb | 3.93 | 2.3 | 5.75 | 7.48 | 2.49 |
| 1740 | Rb–Nb | 3.88 | 2.3 | 5.55 | 6.72 | 2.24 |
| 1350 | Nb–Nb | 3.18 | 2.5 | 4.55 | 3.63 | 3.63 |
| 1550 | Nb–Nb | 3.58 | 2.5 | 4.60 | 3.66 | 3.66 |
| 1740 | Nb–Nb | 3.58 | 2.5 | 4.60 | 3.50 | 3.50 |

## Diffusion

The mean squared displacement of O, in Å²:

| Time (ps) | 1350 K | 1550 K | 1740 K |
| --- | --- | --- | --- |
| 0.1 | 0.40 | 0.48 | 0.58 |
| 0.2 | 0.69 | 0.83 | 1.06 |
| 0.3 | 0.91 | 1.13 | 1.47 |
| 0.4 | 1.09 | 1.37 | 1.83 |
| 0.7 | 1.49 | 1.95 | 2.71 |
| 1.2 | 1.96 | 2.63 | 3.87 |
| 1.9 | 2.50 | 3.44 | 5.28 |
| 3.1 | 3.33 | 4.68 | 7.53 |
| 5.0 | 4.53 | 6.36 | 10.69 |
| 7.5 | 6.01 | 8.59 | 14.57 |
| 10.0 | 7.53 | 10.64 | 18.57 |
| 12.5 | 8.81 | 12.78 | 22.22 |
| 15.0 | 10.34 | 15.26 | 26.12 |
| 17.5 | 11.43 | 17.72 | 29.93 |
| 20.0 | 12.68 | 20.19 | 34.89 |

The mean squared displacement of Tl, in Å²:

| Time (ps) | 1350 K | 1550 K | 1740 K |
| --- | --- | --- | --- |
| 0.1 | 0.15 | 0.16 | 0.19 |
| 0.2 | 0.50 | 0.55 | 0.66 |
| 0.3 | 0.91 | 1.01 | 1.24 |
| 0.4 | 1.30 | 1.45 | 1.83 |
| 0.7 | 2.16 | 2.49 | 3.40 |
| 1.2 | 3.02 | 3.69 | 5.52 |
| 1.9 | 4.02 | 5.06 | 8.11 |
| 3.1 | 5.86 | 7.30 | 12.53 |
| 5.0 | 8.77 | 10.77 | 18.99 |
| 7.5 | 12.57 | 15.41 | 28.34 |
| 10.0 | 15.93 | 19.84 | 35.86 |
| 12.5 | 19.30 | 23.61 | 45.02 |
| 15.0 | 22.29 | 27.60 | 53.16 |
| 17.5 | 25.38 | 31.11 | 62.38 |
| 20.0 | 28.97 | 35.88 | 69.80 |

The mean squared displacement of K, in Å²:

| Time (ps) | 1350 K | 1550 K | 1740 K |
| --- | --- | --- | --- |
| 0.1 | 0.58 | 0.69 | 0.80 |
| 0.2 | 1.17 | 1.49 | 1.78 |
| 0.3 | 1.47 | 1.97 | 2.44 |
| 0.4 | 1.71 | 2.35 | 2.97 |
| 0.7 | 2.31 | 3.39 | 4.50 |
| 1.2 | 3.13 | 5.02 | 6.90 |
| 1.9 | 4.12 | 7.06 | 10.18 |
| 3.1 | 5.72 | 10.39 | 15.57 |
| 5.0 | 8.59 | 16.20 | 24.02 |
| 7.5 | 12.59 | 23.59 | 34.29 |
| 10.0 | 16.15 | 31.31 | 45.84 |
| 12.5 | 20.32 | 37.98 | 56.32 |
| 15.0 | 24.98 | 42.57 | 66.11 |
| 17.5 | 29.86 | 48.55 | 74.21 |
| 20.0 | 36.21 | 53.13 | 80.96 |

The mean squared displacement of Rb, in Å²:

| Time (ps) | 1350 K | 1550 K | 1740 K |
| --- | --- | --- | --- |
| 0.1 | 0.34 | 0.39 | 0.43 |
| 0.2 | 0.95 | 1.09 | 1.22 |
| 0.3 | 1.43 | 1.67 | 1.93 |
| 0.4 | 1.75 | 2.09 | 2.50 |
| 0.7 | 2.38 | 3.06 | 3.81 |
| 1.2 | 3.23 | 4.31 | 5.75 |
| 1.9 | 4.19 | 5.91 | 8.35 |
| 3.1 | 5.56 | 8.36 | 12.43 |
| 5.0 | 7.79 | 12.07 | 18.65 |
| 7.5 | 10.63 | 16.63 | 26.76 |
| 10.0 | 13.80 | 21.79 | 34.32 |
| 12.5 | 15.96 | 25.99 | 41.89 |
| 15.0 | 17.86 | 29.78 | 49.84 |
| 17.5 | 19.12 | 34.16 | 55.12 |
| 20.0 | 20.95 | 38.27 | 61.80 |

The mean squared displacement of Nb, in Å²:

| Time (ps) | 1350 K | 1550 K | 1740 K |
| --- | --- | --- | --- |
| 0.1 | 0.15 | 0.17 | 0.20 |
| 0.2 | 0.31 | 0.37 | 0.46 |
| 0.3 | 0.45 | 0.54 | 0.69 |
| 0.4 | 0.55 | 0.68 | 0.90 |
| 0.7 | 0.79 | 1.02 | 1.43 |
| 1.2 | 1.04 | 1.39 | 2.11 |
| 1.9 | 1.34 | 1.85 | 2.96 |
| 3.1 | 1.83 | 2.58 | 4.36 |
| 5.0 | 2.55 | 3.55 | 6.50 |
| 7.5 | 3.43 | 4.92 | 9.29 |
| 10.0 | 4.47 | 6.17 | 12.16 |
| 12.5 | 5.18 | 7.50 | 14.74 |
| 15.0 | 6.27 | 9.00 | 17.86 |
| 17.5 | 6.96 | 10.54 | 20.78 |
| 20.0 | 7.73 | 12.10 | 25.03 |

D is a sixth of the slope between a tenth and four tenths of the run, with an error from resampling the atoms. The table has it in 10⁻⁵ cm²/s, which is a tenth of an Å²/ps.

| Element | 1350 K | 1550 K | 1740 K |
| --- | --- | --- | --- |
| O | 0.91 ± 0.07 | 1.53 ± 0.08 | 2.64 ± 0.12 |
| Tl | 2.20 ± 0.32 | 2.73 ± 0.37 | 5.66 ± 0.57 |
| K | 3.00 ± 0.51 | 4.09 ± 0.68 | 6.45 ± 1.44 |
| Rb | 1.44 ± 0.24 | 2.90 ± 0.46 | 4.80 ± 0.52 |
| Nb | 0.58 ± 0.07 | 0.95 ± 0.08 | 2.01 ± 0.17 |

## Ionic conductivity

If the ions moved independently with their nominal charges, σ would be Σ N q² D / (V kT), which is 16.02 S/cm when q is in e, D in Å²/ps, V in Å³ and kT in eV. At 1350 K that is 16.02 × (144 × 2² × 0.0907 + 16 × 1² × 0.2204 + 16 × 1² × 0.3005 + 16 × 1² × 0.1441 + 48 × 5² × 0.0581)/(4960 × 0.1163) = 3.68 S/cm. Ions that are bound in a complex move together and carry less. So the second value uses the growth of the squared total dipole, Σ q r, between 1 and 3 ps, in the place of 6 t Σ N q² D. Its error is from five blocks.

| T (K) | Independent (S/cm) | Dipole's growth over 6 t V (e²/Å ps) | Together (S/cm) |
| --- | --- | --- | --- |
| 1350 | 3.68 ± 0.25 | 9.81e-3 ± 2.97e-3 | 1.35 ± 0.41 |
| 1550 | 5.07 ± 0.25 | 1.44e-2 ± 5.95e-3 | 1.72 ± 0.71 |
| 1740 | 8.37 ± 0.43 | 1.78e-2 ± 2.54e-3 | 1.90 ± 0.27 |

## Viscosity

The viscosity is V/kT times the integral of a shear stress's correlation with itself. Five independent shear stresses were followed, each in two halves of the run, and the error is the standard error of those ten. The table has the integral in mPa s against its upper limit.

| Limit (ps) | 1350 K | 1550 K | 1740 K |
| --- | --- | --- | --- |
| 0.2 | 1.85 ± 0.13 | 1.56 ± 0.08 | 1.35 ± 0.10 |
| 0.4 | 2.48 ± 0.24 | 1.95 ± 0.14 | 1.76 ± 0.18 |
| 0.6 | 2.97 ± 0.32 | 2.37 ± 0.20 | 2.03 ± 0.26 |
| 0.8 | 3.39 ± 0.41 | 2.67 ± 0.27 | 2.30 ± 0.34 |
| 1.0 | 3.62 ± 0.46 | 3.02 ± 0.35 | 2.48 ± 0.38 |
| 1.2 | 3.80 ± 0.51 | 3.32 ± 0.42 | 2.68 ± 0.43 |
| 1.4 | 4.04 ± 0.61 | 3.50 ± 0.47 | 2.83 ± 0.49 |
| 1.6 | 4.23 ± 0.73 | 3.68 ± 0.50 | 2.92 ± 0.54 |
| 1.8 | 4.41 ± 0.86 | 3.83 ± 0.54 | 3.00 ± 0.58 |
| 2.0 | 4.62 ± 0.91 | 3.97 ± 0.58 | 3.16 ± 0.64 |
| 2.2 | 4.72 ± 0.94 | 4.08 ± 0.62 | 3.26 ± 0.72 |
| 2.4 | 4.85 ± 1.01 | 4.16 ± 0.65 | 3.27 ± 0.78 |
| 2.6 | 5.08 ± 1.09 | 4.27 ± 0.67 | 3.28 ± 0.83 |
| 2.8 | 5.21 ± 1.18 | 4.38 ± 0.66 | 3.25 ± 0.89 |
| 3.0 | 5.25 ± 1.25 | 4.49 ± 0.68 | 3.29 ± 0.97 |
| 3.2 | 5.38 ± 1.32 | 4.57 ± 0.72 | 3.30 ± 1.03 |
| 3.4 | 5.46 ± 1.39 | 4.65 ± 0.71 | 3.36 ± 1.08 |
| 3.6 | 5.60 ± 1.43 | 4.70 ± 0.69 | 3.41 ± 1.16 |
| 3.8 | 5.62 ± 1.47 | 4.64 ± 0.68 | 3.53 ± 1.24 |
| 4.0 | 5.73 ± 1.56 | 4.58 ± 0.69 | 3.58 ± 1.32 |

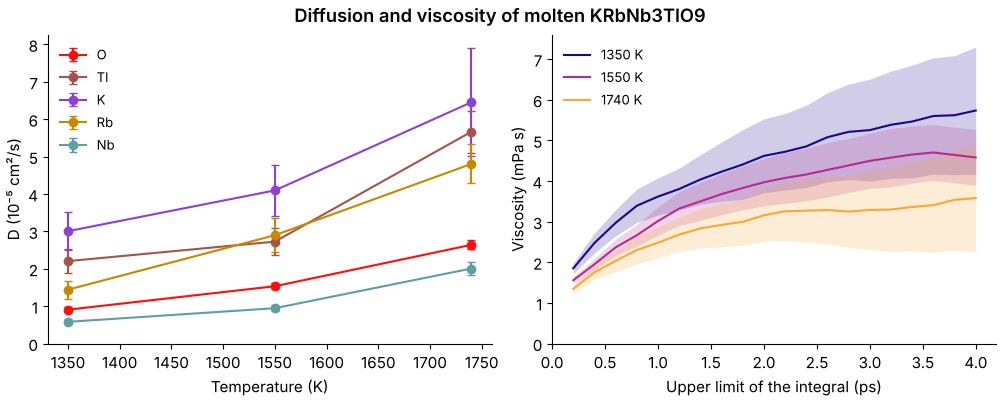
Each element's diffusion coefficient in molten KRbNb3TlO9 against temperature (left), and the Green–Kubo integral of its shear stress with its standard error (right). Its noise grows with the limit, so a viscosity is read from the first stretch that rises by under 15%, if there is one, and leaves out any later drift.

Noise grows with the limit, so the value taken is the mean over the first stretch, from 0.6, 1, 1.4 or 2 ps to twice that, in which the integral rises by under 15%. Half that stretch's change is added to its error in quadrature. Failing such a stretch the last is used, and gives only a lower limit if the rise is larger than the error. At 1350 K it is 5.23 ± 1.35 mPa s, from 2 to 4 ps. At 1550 K it is 4.41 ± 0.74 mPa s, from 2 to 4 ps. At 1740 K it is 3.12 ± 0.71 mPa s, from 1.4 to 2.8 ps.
